# Polymorphs under pressure: Sc2SnI8, polymorph F1

DFT here is VASP in r²SCAN+rVV10.

The nominal charges in Sc2SnI8 are Sc +3, Sn +2 and I -1.

## The polymorphs of Sc2SnI8 under pressure

Pressure favours the denser polymorph, since its free energy rises at a rate equal to its volume. All are counted from F1, which has the lowest free energy at 300 K among those calculated in DFT, though it need not have the lowest static energy. To first order, one that lies ΔF above it and differs in volume by ΔV overtakes it at P = −ΔF/ΔV, where one GPa times one Å³ is 6.2415 meV. The static energy ΔE gives a second estimate, without vibrations or the orderings' entropy.

No new runs are needed for this. A static energy is that of the polymorph's lowest state, as it was relaxed for the ranking in r²SCAN+rVV10, with no spin–orbit coupling, and a volume is the mean over its states by their shares at 300 K. The free energies are those of the polymorphs' ranking, which adds the learned potential's harmonic vibrations and the orderings' entropy to DFT's energies. A relaxation settles a volume only roughly, so a ΔV within a chosen 0.5%, here 0.197 Å³/atom, is taken to leave the crossing unresolved.

| polymorph | volume (Å³/atom) | ΔV (Å³/atom) | ΔF at 300 K (meV/atom) | static ΔE (meV/atom) | crossing at 300 K (GPa) | static crossing (GPa) |
| --- | --- | --- | --- | --- | --- | --- |
| F1 | 39.310 | 0.000 | 0.00 | 0.00 | — | — |
| S19 | 39.396 | +0.086 | +1.20 | +1.72 | unresolved | unresolved |
| F2 | 39.376 | +0.066 | +1.35 | +1.68 | unresolved | unresolved |
| S7 | 39.506 | +0.196 | +1.43 | +1.90 | unresolved | unresolved |
| F3 | 39.654 | +0.344 | +1.91 | +2.37 | none | none |
| S36 | 39.738 | +0.428 | +2.83 | +2.98 | none | none |
| S37 | 39.508 | +0.198 | +3.82 | +3.29 | none | none |
| S174 | 39.661 | +0.351 | +8.53 | +10.45 | none | none |
| S191 | 39.740 | +0.430 | +8.95 | +11.45 | none | none |
| S169 | 39.475 | +0.165 | +9.31 | +10.27 | unresolved | unresolved |
| S770 | 39.672 | +0.362 | +19.45 | +21.79 | none | none |
| S1148 | 39.516 | +0.206 | +22.27 | +23.83 | none | none |

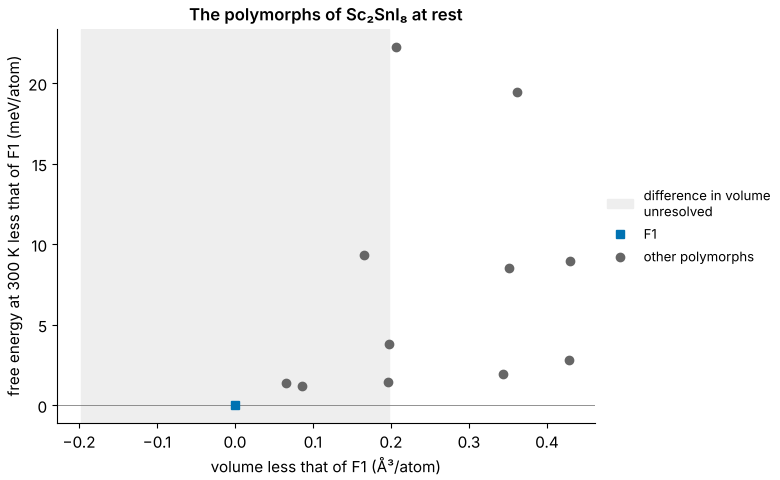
Each polymorph's free energy at 300 K against its static volume, both counted from those of F1. Pressure favours the points to the left.

First order neglects that two polymorphs may compress differently, so it holds only at a pressure that is small beside the bulk modulus. That of F1 is 13.3 GPa, and the order is followed to a fifth of it, 2.7 GPa. No polymorph that is more than 0.5% denser overtakes F1 at 300 K up to 2.7 GPa. Allowing for a volume that is up to 0.197 Å³/atom smaller than calculated, S19 and F2 might overtake F1 below 2.7 GPa.

### How far to trust it

The thermal terms are the learned potential's and harmonic, which is poor for a polymorph with soft modes, and nothing here measures their error. The volumes are static ones at rest, so thermal expansion is left out. Only polymorphs that were calculated in DFT are compared, so a denser one that is high at rest would be missed, and so would decomposition into other compounds.
